# Work function: Ta5Sb4As5Se8N18, polymorph F1

The slabs' levels are VASP's, in r²SCAN+rVV10.

The nominal charges in Ta5Sb4As5Se8N18 are Ta +5, Sb +5, As +5, Se -2 and N -3.

## Set-up

The slabs are cut from polymorph F1, in its state F1-1, as DFT relaxed it. The slabs are those of the surface energies, with the same indices.

As it is calculated here, without spin or U, the crystal is a metal, so it has a work function and no band edges. That is the energy from the Fermi level to the vacuum just outside a face.

## The (0 1 −2) face

The slab has 80 atoms in 2 repeats of the crystal, and as cut is 20.5 Å thick. No thicker one was run in DFT.

This is VASP's electrostatic energy of an electron, averaged over planes, on the slab's own zero. Each pair is a height above the slab's middle in Å and the energy in eV.

```
−17.18 3.389; −16.68 3.389; −16.18 3.389; −15.68 3.389; −15.18 3.389; −14.68 3.389; −14.18 3.389; −13.68 3.389; −13.18 3.388; −12.68 3.383; −12.18 3.361; −11.68 3.269; −11.18 2.908; −10.68 1.809; −10.18 0.395; −9.68 0.514; −9.18 0.535; −8.68 −0.308; −8.18 −0.234; −7.68 0.656; −7.18 0.895; −6.68 0.358; −6.18 −2.134; −5.68 −4.326; −5.18 −4.155; −4.68 −2.338; −4.18 −1.138; −3.68 −2.509; −3.18 −5.261; −2.68 −8.064; −2.18 −7.452; −1.68 −4.928; −1.18 −1.248; −0.68 −1.832; −0.18 −6.318; 0.32 −7.380; 0.82 −5.042; 1.32 −2.065; 1.82 −1.357; 2.32 −3.522; 2.82 −4.809; 3.32 −5.825; 3.82 −1.885; 4.32 −1.423; 4.82 −2.991; 5.32 −6.508; 5.82 −7.006; 6.32 −3.856; 6.82 −0.231; 7.32 1.871; 7.82 −0.506; 8.32 −3.049; 8.82 −2.672; 9.32 −0.195; 9.82 1.898; 10.32 2.476; 10.82 3.074; 11.32 3.820; 11.82 3.981; 12.32 4.016; 12.82 4.024; 13.32 4.025; 13.82 4.026; 14.32 4.026; 14.82 4.026; 15.32 4.026; 15.82 4.027; 16.32 4.027; 16.82 4.027; 17.32 4.027
```

The vacuum level, read 1.5 Å from the cell's edge, is 3.389 eV below the slab and 4.027 above it. It changes by 0.000 eV over the next 0.7 Å inward.

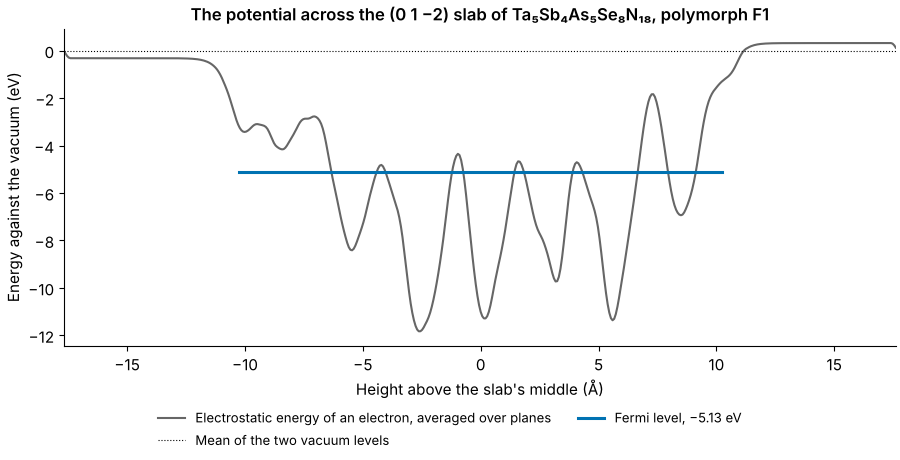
The potential across the (0 1 −2) slab in r²SCAN+rVV10, with its Fermi level. The step at the cell's edge is the dipole correction.

At each point of the relaxation the driver returned the mean vacuum level and the Fermi level, in eV.

| Point | Vacuum | Fermi level | Difference |
| --- | --- | --- | --- |
| 1 | 3.716 | −1.391 | 5.107 |
| 2 | 3.708 | −1.426 | 5.134 |

```
 E-fermi :  -1.4256     XC(G=0):  -4.6630     alpha+bet : -3.9333
```

The slab's Fermi level is −1.426 eV, so its work function is 4.81 and 5.45 eV below and above.

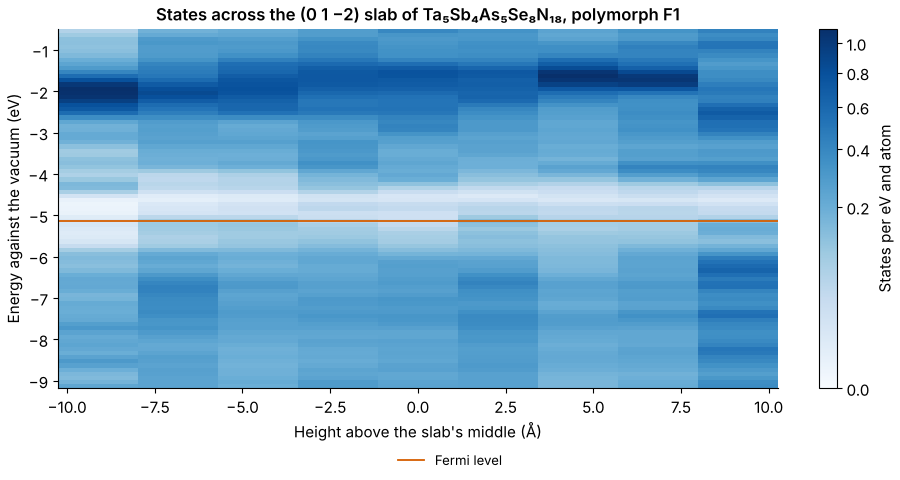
The density of states in slices across the (0 1 −2) slab in r²SCAN+rVV10, counting only what lies within the atoms' spheres, with each atom shared between its two nearest slices. It comes from a 9×1×1 mesh with each level broadened by a Gaussian of 0.1 eV, so edges are blurred and a wide band can show false dips. The colour scale is stretched at its low end, so that faint states show.

## The (010) face

The slab has 80 atoms in 2 repeats of the crystal, and as cut is 22.5 Å thick. No thicker one was run in DFT.

This is VASP's electrostatic energy of an electron, averaged over planes, on the slab's own zero. Each pair is a height above the slab's middle in Å and the energy in eV.

```
−18.22 4.815; −17.72 4.815; −17.22 4.815; −16.72 4.815; −16.22 4.815; −15.72 4.815; −15.22 4.816; −14.72 4.815; −14.22 4.815; −13.72 4.812; −13.22 4.797; −12.72 4.725; −12.22 4.410; −11.72 3.212; −11.22 2.564; −10.72 1.335; −10.22 −1.377; −9.72 −4.758; −9.22 −6.635; −8.72 −4.210; −8.22 −1.755; −7.72 −3.793; −7.22 −4.640; −6.72 −3.539; −6.22 −2.876; −5.72 −3.105; −5.22 −1.718; −4.72 −1.921; −4.22 −5.902; −3.72 −6.494; −3.22 −3.165; −2.72 −1.542; −2.22 −3.334; −1.72 −3.759; −1.22 −5.173; −0.72 −3.440; −0.22 −1.044; 0.28 0.602; 0.78 1.749; 1.28 −1.395; 1.78 −6.460; 2.28 −6.827; 2.78 −3.804; 3.28 −1.613; 3.78 −3.781; 4.28 −4.423; 4.78 −3.872; 5.28 −2.694; 5.78 −2.703; 6.28 −1.756; 6.78 −2.045; 7.28 −5.982; 7.78 −6.003; 8.28 −3.123; 8.78 −2.139; 9.28 −3.632; 9.78 −3.453; 10.28 −2.125; 10.78 −2.409; 11.28 −0.694; 11.78 3.418; 12.28 4.729; 12.78 4.984; 13.28 5.036; 13.78 5.047; 14.28 5.049; 14.78 5.050; 15.28 5.050; 15.78 5.050; 16.28 5.050; 16.78 5.050; 17.28 5.050; 17.78 5.050; 18.28 5.050
```

The vacuum level, read 1.5 Å from the cell's edge, is 4.815 eV below the slab and 5.050 above it. It changes by 0.000 eV over the next 0.7 Å inward.

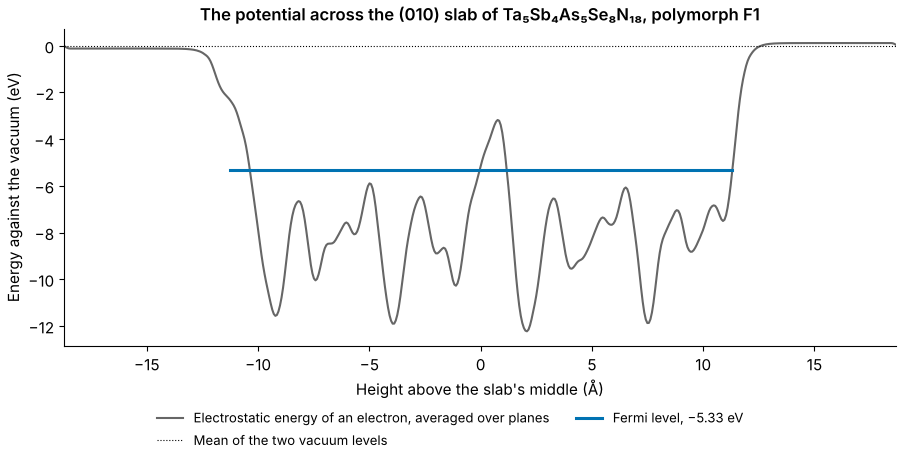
The potential across the (010) slab in r²SCAN+rVV10, with its Fermi level. The step at the cell's edge is the dipole correction.

At each point of the relaxation the driver returned the mean vacuum level and the Fermi level, in eV.

| Point | Vacuum | Fermi level | Difference |
| --- | --- | --- | --- |
| 1 | 4.901 | −0.286 | 5.187 |
| 2 | 4.911 | −0.411 | 5.322 |
| 3 | 4.934 | −0.389 | 5.323 |
| 4 | 4.929 | −0.419 | 5.348 |
| 5 | 4.936 | −0.391 | 5.327 |
| 6 | 4.933 | −0.408 | 5.341 |
| 7 | 4.933 | −0.394 | 5.327 |
| 8 | 4.934 | −0.400 | 5.334 |

```
 E-fermi :  -0.3940     XC(G=0):  -5.9709     alpha+bet : -5.0988
```

The slab's Fermi level is −0.394 eV, so its work function is 5.21 and 5.44 eV below and above.

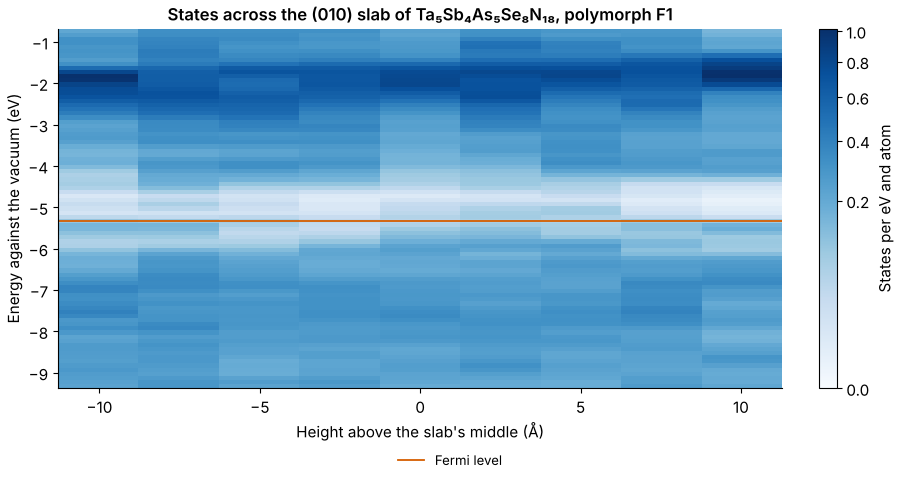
The density of states in slices across the (010) slab in r²SCAN+rVV10, counting only what lies within the atoms' spheres, with each atom shared between its two nearest slices. It comes from a 9×2×1 mesh with each level broadened by a Gaussian of 0.1 eV, so edges are blurred and a wide band can show false dips. The colour scale is stretched at its low end, so that faint states show.

To test the mesh, the starting geometry of (010) is run on 9×2×1 and on 13×3×1. The Fermi level and the planar averages, on each in turn:

```
 E-fermi :  -0.2855     XC(G=0):  -5.9616     alpha+bet : -5.0983

−17.22 4.852; −15.72 4.852; −14.22 4.852; −12.72 4.760; −11.22 2.712; −9.72 −5.475; −8.22 −2.158; −6.72 −2.541; −5.22 −1.790; −3.72 −6.466; −2.22 −3.306; −0.72 −3.402; 0.78 1.779; 2.28 −6.805; 3.78 −3.782; 5.28 −3.694; 6.78 −1.201; 8.28 −4.136; 9.78 −2.792; 11.28 −1.119; 12.78 4.895; 14.28 4.955; 15.78 4.952; 17.28 4.951

 E-fermi :  -0.3004     XC(G=0):  -5.9640     alpha+bet : -5.0984

−17.22 4.830; −15.72 4.830; −14.22 4.830; −12.72 4.741; −11.22 2.694; −9.72 −5.494; −8.22 −2.177; −6.72 −2.558; −5.22 −1.796; −3.72 −6.466; −2.22 −3.304; −0.72 −3.394; 0.78 1.794; 2.28 −6.781; 3.78 −3.738; 5.28 −3.653; 6.78 −1.180; 8.28 −4.124; 9.78 −2.788; 11.28 −1.117; 12.78 4.896; 14.28 4.955; 15.78 4.952; 17.28 4.951
```

The work function is 4.902 − (−0.286) = 5.188 eV on the first, and 4.890 − (−0.300) = 5.190 on the second.

## Result and limits

In r²SCAN+rVV10 the work function is 4.81 and 5.45 eV on the two sides of (0 1 −2) and 5.21 and 5.44 eV on the two sides of (010). On (010) a finer mesh changes it by 0.00 eV. Where a face was relaxed in DFT, its error bar adds that to its last step's change in quadrature, and leaves out the slab's thickness and the functional. The faces are clean and in vacuum. Water, adsorbates or another termination add dipoles, which would move these levels. Spin–orbit coupling is left out.
